# Growing a film: the amorphous limit and substrates: MgAlAt5, polymorph S5

The nominal charges in MgAlAt5 are Mg +2, Al +3 and At -1.

Five copies of S1, of 112 atoms each, were melted in the learned potential at 2000 K, which is superheated and no melting point, and held there for 4 ps. Each liquid was relaxed as it stood, and also cooled from 1500 to 400 K at 68.8 K/ps and then relaxed.

To melt it, the crystal was expanded and heated in steps. The slowest element's mean square displacement in each step, as the median of the five, and then in each held liquid over its second half:
```
1200 K  1.17 Å²
1600 K  1.94 Å²
2000 K  4.57 Å²
in the liquids: 6.5 5.3 8.0 7.9 7.2 Å²
```

Energies in meV/atom at 0 K. Strongest Bragg peak (S1 has 0.99; above 0.5 not counted as a glass). Share of the nominal anions bonded to another one.
```
melt  quench   E - E(S1)  V/V(S1)  Bragg peak  paired anions
   1  at once      +72.8     1.19        0.19           0.14
   2  at once      +82.6     1.29        0.18           0.14
   3  at once      +73.9     1.20        0.15           0.11
   4  at once      +72.5     1.18        0.17           0.09
   5  at once      +80.2     1.16        0.13           0.17
   1  cooled       +59.4     1.21        0.15           0.10
   2  cooled       +59.1     1.25        0.17           0.12
   3  cooled       +56.3     1.27        0.12           0.05
   4  cooled       +69.4     1.30        0.15           0.05
   5  cooled       +46.7     1.26        0.25           0.03
at once: 5 glasses, lowest +72.5, mean +76.4, standard deviation 4.7
cooled: 5 glasses, lowest +46.7, mean +58.2, standard deviation 8.1
```

The samples are small and were cooled in picoseconds, so a real amorphous film would lie lower, and the limit is an upper bound. The standard deviation is between melts, and leaves out the error of the potential. Only lattices were compared, with nothing calculated of the interface or of reactions at it. Matches in large cells often arise by chance. The glasses have more bonds between anions than the crystal, so they aren't quite the same compound in another arrangement.

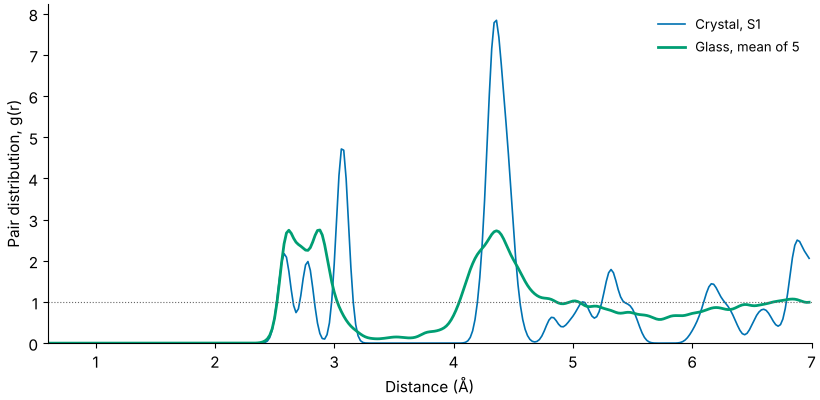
The pair distribution of all atoms in S1 and in the cooled glasses, broadened by 0.05 Å.

Each close polymorph's matches follow. Planes are indexed in the conventional cell on the first line, and a positive strain stretches the film.

```
S5: P1, a b c 7.386 8.731 18.065, angles 83.0 85.9 90.0, from DFT
substrate  face        film plane  cells, film:substrate  area (Å²)  film's strains (%)
BaF2       (1 1 1)     (0 0 1)                       1:4       65.8  +2.25 -0.13
Cu         (1 1 1)     (0 0 1)                      1:12       65.9  +2.27 -0.11
substrates that match: 2 of 29
```

```
S3: P1, a b c 7.394 8.724 18.415, angles 83.1 78.7 90.0, from DFT
substrate  face        film plane  cells, film:substrate  area (Å²)  film's strains (%)
BaF2       (1 1 1)     (0 0 1)                       1:4       65.8  +2.13 -0.05
Cu         (1 1 1)     (0 0 1)                      1:12       65.9  +2.15 -0.03
substrates that match: 2 of 29
```

```
S1: P1, a b c 7.397 8.715 18.094, angles 97.0 94.3 90.0, from DFT
substrate  face        film plane  cells, film:substrate  area (Å²)  film's strains (%)
BaF2       (1 1 1)     (0 0 1)                       1:4       65.8  +2.10 +0.05
Cu         (1 1 1)     (0 0 1)                      1:12       65.9  +2.12 +0.08
substrates that match: 2 of 29
```

```
S4: P1, a b c 7.393 8.708 18.420, angles 83.2 78.8 89.9, from DFT
substrate  face        film plane  cells, film:substrate  area (Å²)  film's strains (%)
BaF2       (1 1 1)     (0 0 1)                       1:4       65.8  +2.15 +0.13
Cu         (1 1 1)     (0 0 1)                      1:12       65.9  +2.17 +0.16
substrates that match: 2 of 29
```

```
F1: Pc, a b c 11.262 7.651 14.860, angles 90.0 111.6 90.0, from DFT, at this ordering's positions with shared sites taken as one
substrate  face        film plane  cells, film:substrate  area (Å²)  film's strains (%)
CaF2       (0 0 1)     (0 0 1)                       1:6       87.9  +1.96 +0.05
SrTiO3     (1 1 0)     (0 0 1)                       1:4       85.9  +1.87 -2.13
Si         (0 0 1)     (0 0 1)                       1:6       88.6  +2.37 +0.45
GaP        (0 0 1)     (0 0 1)                       1:6       88.8  +2.45 +0.53
LaAlO3     (0 1 -1 2)  (1 0 -1)                      1:4      114.4  +0.91 -1.18
NdGaO3     (1 0 1)     (1 0 -1)                      1:2      119.2  +2.91 +1.04
substrates that match: 6 of 29
```

```
F2: P2_1/c, a b c 10.901 7.715 14.959, angles 90.0 107.3 90.0, from DFT, at this ordering's positions with shared sites taken as one
substrate  face        film plane  cells, film:substrate  area (Å²)  film's strains (%)
GaP        (1 1 0)     (0 0 1)                       1:4       83.7  -0.21 -0.30
Si         (1 1 0)     (0 0 1)                       1:4       83.5  -0.29 -0.39
CaF2       (1 1 0)     (0 0 1)                       1:4       82.9  -0.69 -0.79
SrTiO3     (1 1 0)     (0 0 1)                       1:4       85.9  +1.12 +1.02
BaF2       (1 1 0)     (0 0 1)                       1:3       80.6  -2.03 -2.12
NdGaO3     (1 0 1)     (1 0 -1)                      1:2      119.2  -0.06 -1.39
substrates that match: 7 of 29, the first 6 shown
```

```
S10: P-1, a b c 8.662 10.860 13.697, angles 70.1 89.8 89.9, from DFT
substrate  face        film plane  cells, film:substrate  area (Å²)  film's strains (%)
LiF        (0 0 1)     (0 1 1)                      1:15      118.6  -1.60 -2.61
substrates that match: 1 of 29
```

```
S8: P1, a b c 8.667 10.850 13.530, angles 71.9 89.9 89.8, from DFT
substrate  face        film plane  cells, film:substrate  area (Å²)  film's strains (%)
KCl        (0 0 1)     (0 1 0)                       1:6      116.5  +1.66 -2.32
LiF        (0 0 1)     (0 1 1)                      1:15      118.6  -2.62 -2.86
substrates that match: 2 of 29
```

```
S9: Cm, a b c 35.750 4.285 7.473, angles 90.0 93.9 90.0, from DFT
substrate  face        film plane  cells, film:substrate  area (Å²)  film's strains (%)
BaF2       (1 1 1)     (1 0 0)                       1:2       32.9  +1.76 +1.05
Cu         (1 1 1)     (1 0 0)                       1:6       32.9  +1.78 +1.07
ZnO        (0 0 0 1)   (1 0 0)                       2:7       63.3  -0.25 -0.94
Au         (1 1 1)     (1 0 0)                       2:9       65.6  +1.57 +0.86
MgO        (1 1 0)     (1 0 0)                       2:5       62.0  -0.97 -2.29
InP        (1 1 1)     (0 0 1)                       1:5       75.0  +0.83 -2.85
substrates that match: 6 of 29
```

```
S108: P1, a b c 8.553 10.651 14.296, angles 90.1 90.0 91.7, from DFT
substrate  face        film plane  cells, film:substrate  area (Å²)  film's strains (%)
LiF        (0 0 1)     (0 1 0)                      1:15      118.6  -1.36 -1.65
substrates that match: 1 of 29
```

Those substrates' conventional cells, in Å, as relaxed in r²SCAN+rVV10:
```
BaF2     Fm-3m     6.166 6.166 6.166
Cu       Fm-3m     3.561 3.561 3.561
CaF2     Fm-3m     5.413 5.413 5.413
SrTiO3   Pm-3m     3.897 3.897 3.897
Si       Fd-3m     5.434 5.434 5.434
GaP      F-43m     5.439 5.439 5.439
LaAlO3   R-3c      5.351 5.351 13.075
NdGaO3   Pnma      5.504 7.711 5.429
LiF      Fm-3m     3.977 3.977 3.977
KCl      Fm-3m     6.230 6.230 6.230
ZnO      P6_3mc    3.231 3.231 5.201
Au       Fm-3m     4.103 4.103 4.103
MgO      Fm-3m     4.187 4.187 4.187
InP      F-43m     5.887 5.887 5.887
```
